# Powder patterns and thermal motion: Sc5Sb2H21, polymorph S19

DFT here is VASP in r²SCAN+rVV10.

The nominal charges in Sc5Sb2H21 are Sc +3, Sb +3 and H -1.

The phonons here are calculated in the learned interatomic potential that was used for the structure search.

A powder pattern is how a laboratory would recognise the phase. The lines' places follow from the cell by Bragg's law, λ = 2d sin θ, and their strengths from the structure factor F = Σ f·exp(−2π² g·U·g)·exp(2πi g·r), summed over the atoms. Here g is the reciprocal vector of length 1/d, r an atom's place, U its tensor of mean square displacements, and f its scattering strength. For X-rays f starts at the atomic number and falls with sin θ/λ, and for neutrons it's a fixed length, which doesn't grow with the atomic number. Both come from standard tables for neutral, natural atoms. The wavelength is set to λ = 1.5406 Å (copper Kα₁) throughout.

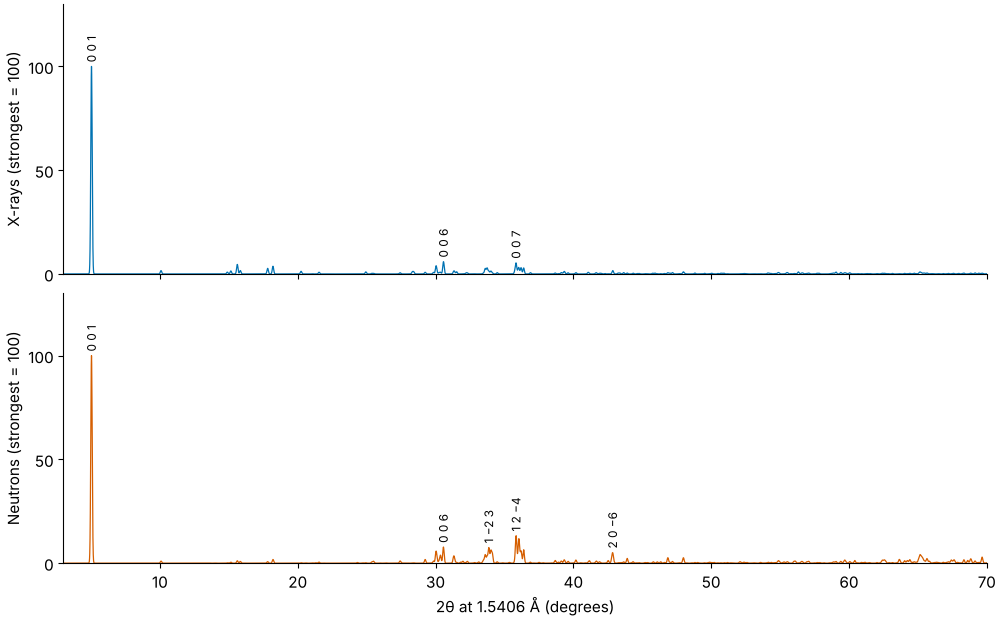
The calculated powder pattern of S19, for X-rays (top) and neutrons (bottom). Lines are given a full width of 0.12°, and some strong peaks are labelled, in the conventional cell of S19, by the reflection that adds the most at their top.

## Polymorph S19

DFT's static cell, in P1, has a = 5.947, b = 6.528 and c = 17.625 Å, with α = 95.7°, β = 91.3° and γ = 90.0°. No thermal expansion could be calculated for it, so that cell is used, and a warm sample's lines would shift.

Its harmonic phonons in the learned potential aren't all real as interpolated, so no thermal factors are applied, and the lines at high angles are too strong.

### The strongest X-ray line, worked through

For 0 0 1, d = 17.5338 Å, so 2θ = 5.04° and sin θ/λ = 0.0285 per Å. Each element's sum is over its atoms in the calculated cell of 56, and holds their phases.

| Element | f (electrons) | Sum, real part | Imaginary part |
| --- | --- | --- | --- |
| H | 0.99 | −2.746 | 3.378 |
| Sc | 20.70 | −3.997 | −5.059 |
| Sb | 50.63 | 0.648 | −2.258 |

Adding f times each sum gives |F| = 222.0 electrons. The line's strength is |F|² times the number of equivalent reflections, 2, times the Lorentz and polarisation factor (1 + cos²2θ)/(sin²θ·cos θ) = 1033.2. Neutrons have the same form without the factor 1 + cos²2θ.

### Lines

From 2θ = 3.1° to 70°, 56 distinct reflections reach 1% of the strongest for X-rays or for neutrons. Reflections that overlap are listed apart.

| h k l | d (Å) | 2θ (°) | Equivalents | X-ray F (electrons) | X-ray strength (strongest = 100) | Neutron F (fm) | Neutron strength (strongest = 100) |
| --- | --- | --- | --- | --- | --- | --- | --- |
| 0 0 1 | 17.5338 | 5.04 | 2 | 222.0 | 100.0 | 94.2 | 100.0 |
| 0 0 2 | 8.7669 | 10.08 | 2 | 56.7 | 1.6 | 18.8 | 1.0 |
| 0 0 3 | 5.8446 | 15.15 | 2 | 81.0 | 1.4 | 19.5 | 0.5 |
| 1 0 −1 | 5.6699 | 15.62 | 2 | 149.1 | 4.6 | 31.2 | 1.2 |
| 1 0 1 | 5.5917 | 15.84 | 2 | 90.1 | 1.6 | 26.7 | 0.8 |
| 1 0 −2 | 4.9735 | 17.82 | 2 | 130.7 | 2.7 | 27.5 | 0.7 |
| 1 0 2 | 4.8692 | 18.20 | 2 | 156.5 | 3.7 | 44.8 | 1.8 |
| 0 0 4 | 4.3834 | 20.24 | 2 | 100.8 | 1.2 | 7.0 | 0.0 |
| 1 0 −4 | 3.5672 | 24.94 | 2 | 112.9 | 1.0 | 20.4 | 0.2 |
| 1 0 −5 | 3.0511 | 29.25 | 2 | 119.9 | 0.8 | 70.8 | 1.8 |
| 1 0 5 | 2.9908 | 29.85 | 2 | 119.5 | 0.8 | 54.8 | 1.0 |
| 2 0 0 | 2.9726 | 30.04 | 2 | 262.7 | 3.7 | 123.3 | 5.1 |
| 0 2 −3 | 2.9667 | 30.10 | 2 | 105.1 | 0.6 | 58.0 | 1.1 |
| 0 2 2 | 2.9518 | 30.25 | 2 | 104.6 | 0.6 | 55.2 | 1.0 |
| 2 0 −1 | 2.9419 | 30.36 | 2 | 122.5 | 0.8 | 106.7 | 3.7 |
| 0 0 6 | 2.9223 | 30.57 | 2 | 269.8 | 3.7 | 138.6 | 6.2 |
| 2 0 1 | 2.9199 | 30.59 | 2 | 217.2 | 2.4 | 72.7 | 1.7 |
| 1 2 −1 | 2.8553 | 31.30 | 2 | 95.0 | 0.4 | 60.9 | 1.1 |
| 1 −2 0 | 2.8532 | 31.33 | 2 | 97.5 | 0.5 | 69.3 | 1.5 |
| 2 0 −2 | 2.8350 | 31.53 | 2 | 147.7 | 1.0 | 36.3 | 0.4 |
| 2 0 −3 | 2.6744 | 33.48 | 2 | 98.9 | 0.4 | 69.0 | 1.3 |
| 1 2 −3 | 2.6646 | 33.61 | 2 | 248.2 | 2.6 | 108.8 | 3.2 |
| −1 2 2 | 2.6543 | 33.74 | 2 | 260.3 | 2.8 | 108.7 | 3.2 |
| 1 −2 3 | 2.6446 | 33.87 | 2 | 163.9 | 1.1 | 163.8 | 7.2 |
| 1 2 2 | 2.6336 | 34.01 | 2 | 180.9 | 1.3 | 145.8 | 5.6 |
| 2 0 3 | 2.6255 | 34.12 | 2 | 105.4 | 0.4 | 126.0 | 4.2 |
| 0 0 7 | 2.5048 | 35.82 | 2 | 276.6 | 2.8 | 128.7 | 4.0 |
| 1 2 −4 | 2.5024 | 35.86 | 2 | 277.1 | 2.8 | 202.2 | 9.8 |
| −1 2 3 | 2.4903 | 36.04 | 2 | 267.1 | 2.5 | 199.8 | 9.5 |
| 2 0 −4 | 2.4868 | 36.09 | 2 | 88.6 | 0.3 | 114.1 | 3.1 |
| 1 −2 4 | 2.4791 | 36.20 | 2 | 290.9 | 3.0 | 154.4 | 5.6 |
| 1 2 3 | 2.4666 | 36.39 | 2 | 287.3 | 2.9 | 165.8 | 6.4 |
| 1 −2 5 | 2.3006 | 39.12 | 2 | 151.4 | 0.7 | 70.3 | 1.0 |
| 2 0 5 | 2.2425 | 40.18 | 2 | 149.5 | 0.6 | 86.9 | 1.5 |
| 1 −2 6 | 2.1239 | 42.53 | 2 | 53.7 | 0.1 | 82.6 | 1.2 |
| 1 2 5 | 2.1117 | 42.79 | 2 | 59.5 | 0.1 | 93.8 | 1.5 |
| 2 0 −6 | 2.1081 | 42.86 | 2 | 253.0 | 1.6 | 143.5 | 3.6 |
| 2 0 6 | 2.0606 | 43.90 | 2 | 139.2 | 0.4 | 116.9 | 2.3 |
| 2 0 −7 | 1.9374 | 46.86 | 2 | 173.0 | 0.6 | 131.7 | 2.6 |
| 2 0 7 | 1.8943 | 47.99 | 2 | 211.5 | 0.8 | 126.6 | 2.3 |
| 1 0 11 | 1.5309 | 60.42 | 2 | 65.0 | 0.0 | 112.9 | 1.3 |
| 4 0 −1 | 1.4839 | 62.55 | 2 | 160.4 | 0.3 | 106.9 | 1.1 |
| 0 0 12 | 1.4611 | 63.63 | 2 | 102.4 | 0.1 | 113.9 | 1.2 |
| 4 0 3 | 1.4327 | 65.05 | 2 | 79.3 | 0.1 | 131.3 | 1.5 |
| 2 −4 1 | 1.4307 | 65.15 | 2 | 184.4 | 0.3 | 141.8 | 1.8 |
| 2 4 −1 | 1.4304 | 65.16 | 2 | 196.7 | 0.4 | 115.6 | 1.2 |
| 0 4 −7 | 1.4289 | 65.24 | 2 | 190.4 | 0.3 | 128.2 | 1.5 |
| 2 4 −2 | 1.4276 | 65.31 | 2 | 88.2 | 0.1 | 115.2 | 1.2 |
| 0 4 5 | 1.4209 | 65.66 | 2 | 207.0 | 0.4 | 138.0 | 1.7 |
| 2 −4 4 | 1.3880 | 67.42 | 2 | 81.8 | 0.1 | 126.3 | 1.4 |
| 2 4 2 | 1.3841 | 67.63 | 2 | 79.8 | 0.1 | 128.9 | 1.4 |
| 0 4 −8 | 1.3715 | 68.34 | 2 | 215.8 | 0.4 | 139.9 | 1.6 |
| 2 4 −5 | 1.3666 | 68.62 | 2 | 70.4 | 0.0 | 124.3 | 1.3 |
| 0 4 6 | 1.3633 | 68.81 | 2 | 201.8 | 0.3 | 125.6 | 1.3 |
| −2 4 3 | 1.3622 | 68.87 | 2 | 62.9 | 0.0 | 119.1 | 1.2 |
| 0 0 13 | 1.3488 | 69.66 | 2 | 208.2 | 0.4 | 182.8 | 2.7 |

## Limits

Texture, absorption, anomalous scattering and diffuse scattering are left out. The peaks' angles have no error bar, since the learned potential's relaxed structure is too far from DFT's for their lines to be compared. No thermal factors or expansion could be calculated for S19, since too many of its interpolated phonons in the learned potential are imaginary. Ordinary hydrogen gives neutrons a large incoherent background, and the deuteride's strengths would differ.
